# The statistical mechanics of La2CeZn3Pb3Br21

The nominal charges in La2CeZn3Pb3Br21 are La +3, Ce +3, Zn +2, Pb +2 and Br -1. This works out the orderings within each of its polymorphs, which polymorph is lowest at each temperature, and whether it would split into other compounds. These energies come from a learned interatomic potential, not from DFT, and are for static structures at zero pressure. Heights are in meV per atom above the lowest state that the search found. A structure is given by its space group, its conventional cell in Å and degrees, and one atom of each site, with its Wyckoff position and fractional coordinates. Wave vectors and meshes refer to the primitive cell that was calculated, which isn't always the one printed. An atom's neighbours are those within 1.2 times the distance of its nearest, with each distance scaled by the two atoms' covalent radii, and any within the sum of those radii.

## Exchanges

The energy in eV to exchange two atoms and relax, from the cheapest to the dearest exchange tried:
In S1, in a cell of 60 atoms: Zn with La, 0.81 to 1.45; Zn with Ce, 0.77 to 1.41; Zn with Pb, 0.63 to 0.78; La with Ce, 0.00 to 0.01; La with Pb, 0.28 to 0.52; Ce with Pb, 0.34 to 0.56.
In S4, in a cell of 60 atoms: Zn with La, 0.87 to 1.28; Zn with Ce, 0.75 to 1.21; Zn with Pb, 0.58 to 1.16; La with Ce, 0.00; La with Pb, 0.14 to 0.22; Ce with Pb, 0.16 to 0.23.
In S7, in a cell of 60 atoms: Zn with La, 0.73 to 1.49; Zn with Ce, 0.78 to 1.28; Zn with Pb, 0.54 to 0.95; La with Ce, 0.00 to 0.01; La with Pb, 0.18 to 0.40; Ce with Pb, 0.23 to 0.57.
In S3608, in a cell of 60 atoms: Zn with La, -0.35 to 0.66; Zn with Ce, 0.23 to 0.59; Zn with Pb, -0.44 to 0.30; La with Ce, 0.05 to 0.06; La with Pb, -0.57 to 0.54; Ce with Pb, 0.34 to 0.83.

## Framework F1

Framework F1 was taken from state S1. In its cell of 60 atoms, La, Ce and Pb share sites, which gives 13860 arrangements. With the shared sites taken as alike it has space group P1, and 3 symmetry operations map the cell on itself. 1908 distinct ones were relaxed. A lattice cluster expansion proposed most of them, by importance sampling, but every energy is the potential's own.

At 300 K, kT = 0.02585 eV. For F1, the 10 largest terms g exp(−ΔE/kT), with ΔE in eV for the cell of 60 atoms above its lowest ordering, and g the number of arrangements that an ordering stands for:
3 × exp(−0.0000/0.02585) = 3
3 × exp(−0.0013/0.02585) = 2.857
3 × exp(−0.0039/0.02585) = 2.58
3 × exp(−0.0089/0.02585) = 2.123
3 × exp(−0.0128/0.02585) = 1.826
4.537 × exp(−0.1508/0.02585) = 0.01327
3 × exp(−0.1454/0.02585) = 0.01081
3 × exp(−0.1473/0.02585) = 0.01006
3 × exp(−0.1489/0.02585) = 0.009471
3 × exp(−0.1496/0.02585) = 0.009211
The other 1898 orderings add 0.06905.
Z = 12.51, so F = −kT ln Z = -0.0653 eV for the cell, or -1.09 meV/atom. The mean ΔE is 0.0061 eV, so S = ln Z + ⟨ΔE⟩/kT = 2.526 + 0.236 = 2.762 k for the cell, against ln 13860 = 9.537 k for a random arrangement.

At 900 K, kT = 0.07756 eV. For F1, the 10 largest terms g exp(−ΔE/kT), with ΔE in eV for the cell of 60 atoms above its lowest ordering, and g the number of arrangements that an ordering stands for:
3 × exp(−0.0000/0.07756) = 3
3 × exp(−0.0013/0.07756) = 2.952
3 × exp(−0.0039/0.07756) = 2.853
3 × exp(−0.0089/0.07756) = 2.673
3 × exp(−0.0128/0.07756) = 2.542
4.537 × exp(−0.1508/0.07756) = 0.6488
3 × exp(−0.1454/0.07756) = 0.4599
3 × exp(−0.1473/0.07756) = 0.449
3 × exp(−0.1489/0.07756) = 0.4401
3 × exp(−0.1496/0.07756) = 0.436
The other 1898 orderings add 22.58.
Z = 39.04, so F = −kT ln Z = -0.2842 eV for the cell, or -4.74 meV/atom. The mean ΔE is 0.2045 eV, so S = ln Z + ⟨ΔE⟩/kT = 3.665 + 2.636 = 6.301 k for the cell, against ln 13860 = 9.537 k for a random arrangement.

For F1 against temperature: the mean energy and the free energy of the arrangements (meV/atom above the lowest state, without vibrations), their entropy and heat capacity (k per atom), the lowest ordering's share, and the Warren–Cowley parameters of nearest shared sites (La-Ce, La-Pb, Ce-Pb), which are negative where unlike neighbours are commoner than by chance. Where the atoms' sizes differ much, that shell can miss the longer bonds, and since the parameters are normalised by the overall composition they can then pass their usual bounds. An ordering's symmetry copies count as arrangements here. A random arrangement's entropy is 0.159 k per atom.
100 K: E +0.1, F -0.3, S 0.043, C 0.003, lowest 32%, α 0.32 -0.40 -0.35
200 K: E +0.1, F -0.7, S 0.045, C 0.002, lowest 26%, α 0.29 -0.39 -0.37
300 K: E +0.1, F -1.1, S 0.046, C 0.007, lowest 24%, α 0.28 -0.39 -0.37
450 K: E +0.3, F -1.7, S 0.053, C 0.033, lowest 21%, α 0.27 -0.38 -0.37; 1.0% rests on samples worth 2 independent ones
600 K: E +1.0, F -2.5, S 0.068, C 0.072, lowest 17%, α 0.25 -0.35 -0.35; 3.9% rests on samples worth 7 independent ones
750 K: E +2.1, F -3.5, S 0.087, C 0.097, lowest 12%, α 0.21 -0.32 -0.32; 10% rests on samples worth 24 independent ones
900 K: E +3.4, F -4.7, S 0.105, C 0.096, lowest 7.7%, α 0.18 -0.29 -0.28; 17% rests on samples worth 60 independent ones
1050 K: E +4.6, F -6.2, S 0.119, C 0.081, lowest 5.0%, α 0.14 -0.26 -0.26; 25% rests on samples worth 116 independent ones
1200 K: E +5.5, F -7.8, S 0.128, C 0.064, lowest 3.3%, α 0.11 -0.23 -0.23; 31% rests on samples worth 179 independent ones
1500 K: E +6.8, F -11.3, S 0.140, C 0.041, lowest 1.6%, α 0.07 -0.20 -0.20; 41% rests on samples worth 286 independent ones
1800 K: E +7.7, F -15.0, S 0.146, C 0.027, lowest 0.9%, α 0.04 -0.18 -0.18; 47% rests on samples worth 354 independent ones

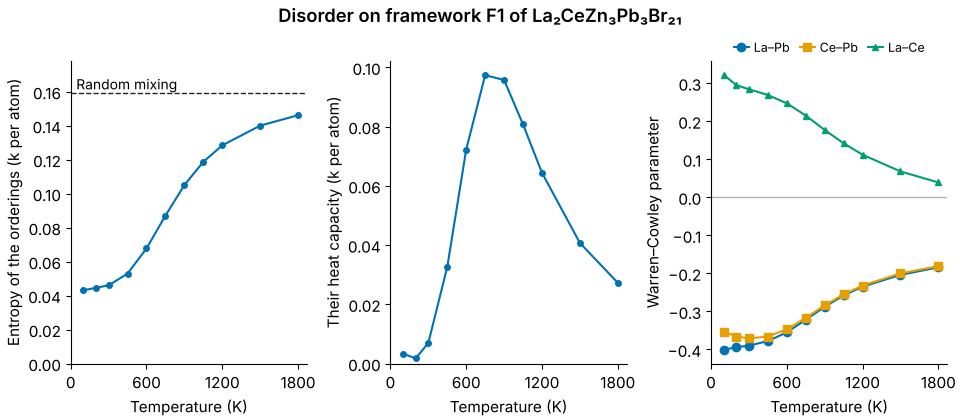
The orderings of framework F1 in equilibrium, without vibrations. Their entropy is 0.046 k per atom at 300 K and 0.105 at 900 K, against 0.159 for random mixing. A negative Warren–Cowley parameter means that unlike neighbours are commoner than by chance.

The lowest ordering of F1:
P1; a 10.459, b 12.122, c 15.637, α 68.0, β 77.8, γ 89.9
La 0.228 0.320 0.831
La 0.491 0.998 0.845
La 0.894 0.654 0.497
La 0.158 0.331 0.512
Ce 0.561 0.986 0.164
Ce 0.824 0.665 0.178
Zn 0.802 0.802 0.704
Zn 0.308 0.674 0.790
Zn 0.135 0.469 0.037
Zn 0.641 0.340 0.125
Zn 0.469 0.135 0.370
Zn 0.974 0.007 0.457
Pb 0.394 0.679 0.495
Pb 0.318 0.615 0.201
Pb 0.727 0.344 0.829
Pb 0.652 0.282 0.533
Pb 0.061 0.011 0.162
Pb 0.985 0.949 0.868
Br 0.771 0.083 0.795
Br 0.859 0.715 0.975
Br 0.610 0.777 0.822
Br 0.507 0.843 0.042
Br 0.007 0.883 0.709
Br 0.865 0.604 0.707
Br 0.945 0.244 0.903
Br 0.096 0.543 0.873
Br 0.493 0.268 0.742
Br 0.565 0.722 0.275
Br 0.693 0.460 0.960
Br 0.599 0.491 0.193
Br 0.360 0.794 0.626
Br 0.201 0.492 0.644
Br 0.101 0.748 0.129
Br 0.193 0.382 0.307
Br 0.943 0.445 0.155
Br 0.839 0.512 0.373
Br 0.341 0.550 0.041
Br 0.198 0.271 0.041
Br 0.281 0.912 0.234
Br 0.430 0.209 0.206
Br 0.824 0.933 0.076
Br 0.896 0.388 0.609
Br 0.027 0.128 0.292
Br 0.932 0.157 0.526
Br 0.436 0.503 0.820
Br 0.535 0.158 0.979
Br 0.437 0.417 0.461
Br 0.526 0.049 0.640
Br 0.277 0.111 0.488
Br 0.173 0.176 0.709
Br 0.674 0.216 0.374
Br 0.532 0.938 0.372
Br 0.611 0.578 0.569
Br 0.763 0.877 0.540
Br 0.159 0.602 0.407
Br 0.230 0.054 0.943
Br 0.103 0.836 0.486
Br 0.265 0.824 0.860
Br 0.768 0.168 0.153
Br 0.867 0.827 0.311
La has 8 Br at 2.94–3.43 Å; Ce has 8 Br at 2.92–3.45 Å; Zn has 4 Br at 2.36–2.52 Å; Pb has 6 Br at 2.83–3.37 Å (uncounted ones from 3.42).
Volume 29.84 Å³/atom. Energy 0.0 meV/atom.

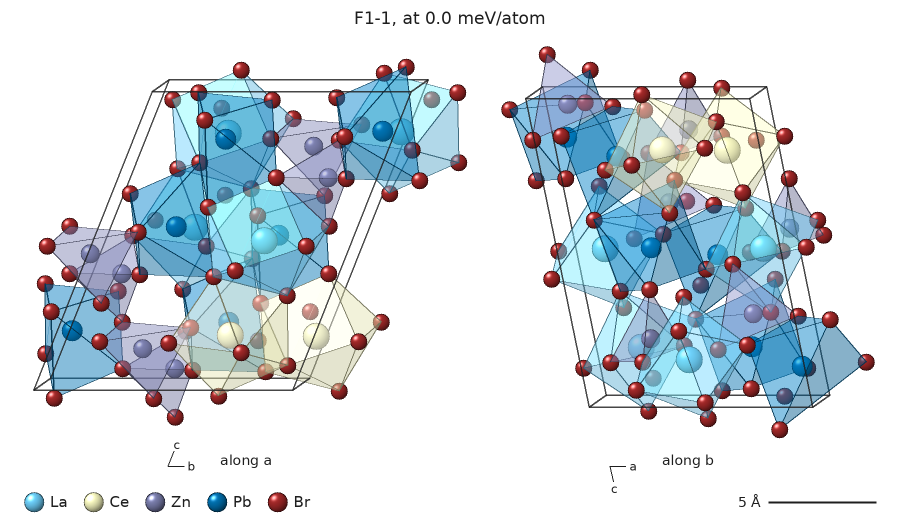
F1-1, at 0.0 meV/atom, seen along a (left) and along b (right), with its conventional cell outlined. Polyhedra are drawn round La, Ce, Zn and Pb.

The special quasirandom structure of F1, relaxed:
P1; a 10.378, b 12.103, c 15.665, α 112.2, β 101.0, γ 91.2
La 0.901 0.850 0.500
La 0.374 0.833 0.511
La 0.331 0.165 0.801
La 0.673 0.155 0.458
Ce 0.561 0.851 0.836
Ce 0.041 0.837 0.858
Zn 0.807 0.493 0.294
Zn 0.306 0.539 0.207
Zn 0.130 0.498 0.966
Zn 0.631 0.538 0.877
Zn 0.471 0.490 0.627
Zn 0.966 0.540 0.549
Pb 0.226 0.855 0.170
Pb 0.499 0.182 0.176
Pb 0.166 0.179 0.491
Pb 0.828 0.192 0.844
Pb 0.719 0.829 0.165
Pb 0.002 0.179 0.143
Br 0.769 0.119 0.205
Br 0.868 0.314 0.036
Br 0.611 0.407 0.180
Br 0.516 0.114 0.949
Br 0.010 0.409 0.298
Br 0.860 0.691 0.292
Br 0.944 0.855 0.093
Br 0.092 0.583 0.127
Br 0.509 0.992 0.272
Br 0.535 0.997 0.709
Br 0.704 0.578 0.037
Br 0.582 0.317 0.806
Br 0.370 0.586 0.375
Br 0.187 0.854 0.358
Br 0.097 0.110 0.865
Br 0.213 0.307 0.699
Br 0.943 0.407 0.841
Br 0.845 0.110 0.617
Br 0.331 0.402 0.956
Br 0.190 0.687 0.950
Br 0.275 0.861 0.778
Br 0.430 0.587 0.790
Br 0.826 0.987 0.926
Br 0.886 0.001 0.382
Br 0.042 0.588 0.711
Br 0.924 0.320 0.480
Br 0.441 0.676 0.175
Br 0.527 0.851 0.013
Br 0.438 0.107 0.531
Br 0.547 0.315 0.374
Br 0.276 0.410 0.510
Br 0.188 0.120 0.290
Br 0.669 0.397 0.622
Br 0.524 0.692 0.623
Br 0.614 0.857 0.440
Br 0.768 0.588 0.463
Br 0.172 0.991 0.605
Br 0.211 0.997 0.039
Br 0.112 0.680 0.513
Br 0.261 0.323 0.146
Br 0.770 0.677 0.836
Br 0.873 0.848 0.685
La has 7 or 8 Br at 2.87–3.26 Å; Ce has 8 Br at 2.86–3.30 Å; Zn has 4 Br at 2.33–2.57 Å; Pb has 5 to 8 Br at 2.75–3.43 Å (uncounted ones from 3.35).
Volume 29.65 Å³/atom. Energy +14.8 meV/atom.

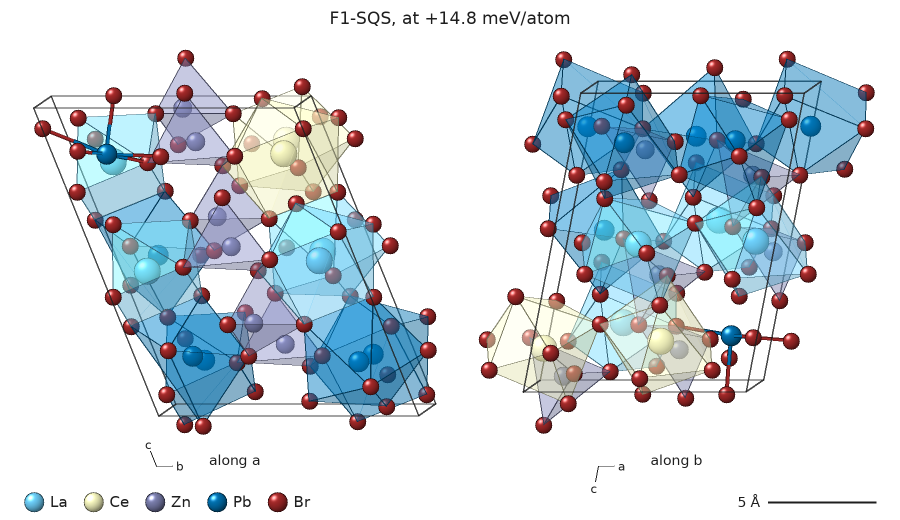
F1-SQS, at +14.8 meV/atom, seen along a (left) and along b (right), with its conventional cell outlined. Polyhedra are drawn round La, Ce, Zn and Pb where four to nine neighbours enclose it.

## Framework F2

Framework F2 was taken from state S4. In its cell of 60 atoms, La, Ce and Pb share sites, which gives 13860 arrangements. With the shared sites taken as alike it has space group P1, and 6 symmetry operations map the cell on itself. 879 distinct ones were relaxed. A lattice cluster expansion proposed most of them, by importance sampling, but every energy is the potential's own.

At 300 K, kT = 0.02585 eV. For F2, the 10 largest terms g exp(−ΔE/kT), with ΔE in eV for the cell of 60 atoms above its lowest ordering, and g the number of arrangements that an ordering stands for:
6 × exp(−0.0000/0.02585) = 6
6 × exp(−0.0017/0.02585) = 5.622
3 × exp(−0.0044/0.02585) = 2.527
11.5 × exp(−0.0635/0.02585) = 0.985
6 × exp(−0.0514/0.02585) = 0.821
6 × exp(−0.0538/0.02585) = 0.7482
6 × exp(−0.0548/0.02585) = 0.7209
6 × exp(−0.0575/0.02585) = 0.6479
9.153 × exp(−0.0689/0.02585) = 0.636
6 × exp(−0.0594/0.02585) = 0.6029
The other 869 orderings add 7.483.
Z = 26.79, so F = −kT ln Z = -0.0850 eV for the cell, or -1.42 meV/atom. The mean ΔE is 0.0395 eV, so S = ln Z + ⟨ΔE⟩/kT = 3.288 + 1.529 = 4.817 k for the cell, against ln 13860 = 9.537 k for a random arrangement.

At 900 K, kT = 0.07756 eV. For F2, the 10 largest terms g exp(−ΔE/kT), with ΔE in eV for the cell of 60 atoms above its lowest ordering, and g the number of arrangements that an ordering stands for:
6 × exp(−0.0000/0.07756) = 6
6 × exp(−0.0017/0.07756) = 5.871
11.5 × exp(−0.0635/0.07756) = 5.07
9.153 × exp(−0.0689/0.07756) = 3.763
6 × exp(−0.0514/0.07756) = 3.092
6 × exp(−0.0538/0.07756) = 2.998
6 × exp(−0.0548/0.07756) = 2.961
15.21 × exp(−0.1295/0.07756) = 2.865
6 × exp(−0.0575/0.07756) = 2.857
3 × exp(−0.0044/0.07756) = 2.833
The other 869 orderings add 234.5.
Z = 272.8, so F = −kT ln Z = -0.4350 eV for the cell, or -7.25 meV/atom. The mean ΔE is 0.1755 eV, so S = ln Z + ⟨ΔE⟩/kT = 5.609 + 2.263 = 7.872 k for the cell, against ln 13860 = 9.537 k for a random arrangement.

For F2 against temperature: the mean energy and the free energy of the arrangements (meV/atom above the lowest state, without vibrations), their entropy and heat capacity (k per atom), the lowest ordering's share, and the Warren–Cowley parameters of nearest shared sites (La-Ce, La-Pb, Ce-Pb), which are negative where unlike neighbours are commoner than by chance. Where the atoms' sizes differ much, that shell can miss the longer bonds, and since the parameters are normalised by the overall composition they can then pass their usual bounds. An ordering's symmetry copies count as arrangements here. A random arrangement's entropy is 0.159 k per atom.
100 K: E +1.0, F +0.6, S 0.046, C 0.005, lowest 47%, α -0.25 0.04 0.18
200 K: E +1.2, F +0.2, S 0.060, C 0.041, lowest 36%, α -0.21 0.00 0.10; 3.3% rests on samples worth 3 independent ones
300 K: E +1.7, F -0.4, S 0.080, C 0.056, lowest 22%, α -0.12 -0.06 -0.03; 10% rests on samples worth 4 independent ones
450 K: E +2.4, F -1.6, S 0.103, C 0.051, lowest 11%, α -0.06 -0.10 -0.11; 16% rests on samples worth 9 independent ones
600 K: E +3.0, F -3.0, S 0.116, C 0.043, lowest 5.6%, α -0.05 -0.10 -0.13; 21% rests on samples worth 19 independent ones
750 K: E +3.5, F -4.6, S 0.125, C 0.037, lowest 3.3%, α -0.06 -0.10 -0.13; 25% rests on samples worth 37 independent ones
900 K: E +3.9, F -6.3, S 0.131, C 0.032, lowest 2.2%, α -0.07 -0.10 -0.12; 29% rests on samples worth 60 independent ones
1050 K: E +4.3, F -8.0, S 0.136, C 0.028, lowest 1.6%, α -0.07 -0.10 -0.12; 33% rests on samples worth 84 independent ones
1200 K: E +4.6, F -9.8, S 0.139, C 0.024, lowest 1.2%, α -0.08 -0.10 -0.12; 36% rests on samples worth 106 independent ones
1500 K: E +5.2, F -13.4, S 0.144, C 0.020, lowest 0.7%, α -0.08 -0.10 -0.11; 42% rests on samples worth 136 independent ones
1800 K: E +5.7, F -17.2, S 0.147, C 0.016, lowest 0.5%, α -0.09 -0.10 -0.11; 46% rests on samples worth 154 independent ones

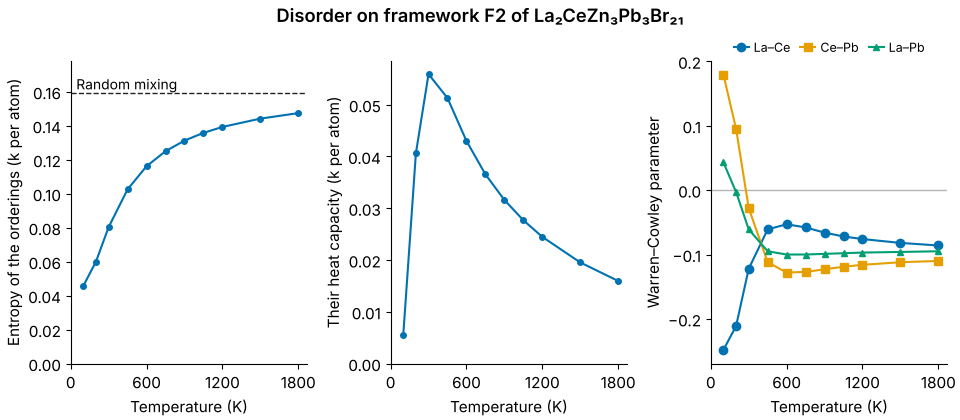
The orderings of framework F2 in equilibrium, without vibrations. Their entropy is 0.080 k per atom at 300 K and 0.131 at 900 K, against 0.159 for random mixing. A negative Warren–Cowley parameter means that unlike neighbours are commoner than by chance.

The lowest ordering of F2:
P1; a 12.261, b 12.764, c 12.774, α 90.4, β 109.7, γ 110.4
La 0.014 0.196 0.489
La 0.014 0.696 0.990
La 0.014 0.029 0.991
La 0.014 0.362 0.990
Ce 0.014 0.529 0.491
Ce 0.013 0.862 0.491
Zn 0.371 0.249 0.051
Zn 0.370 0.081 0.551
Zn 0.370 0.416 0.551
Zn 0.369 0.749 0.551
Zn 0.371 0.582 0.051
Zn 0.371 0.916 0.051
Pb 0.604 0.720 0.865
Pb 0.604 0.053 0.865
Pb 0.604 0.386 0.864
Pb 0.604 0.219 0.364
Pb 0.604 0.552 0.365
Pb 0.604 0.885 0.364
Br 0.166 0.077 0.416
Br 0.285 0.616 0.661
Br 0.757 0.277 0.015
Br 0.421 0.501 0.909
Br 0.572 0.383 0.172
Br 0.023 0.700 0.652
Br 0.854 0.807 0.828
Br 0.167 0.414 0.416
Br 0.285 0.949 0.661
Br 0.757 0.610 0.015
Br 0.421 0.334 0.409
Br 0.571 0.215 0.672
Br 0.023 0.032 0.651
Br 0.854 0.141 0.828
Br 0.167 0.246 0.916
Br 0.286 0.282 0.660
Br 0.757 0.444 0.515
Br 0.421 0.168 0.909
Br 0.571 0.549 0.672
Br 0.023 0.368 0.651
Br 0.854 0.474 0.828
Br 0.168 0.579 0.916
Br 0.288 0.116 0.161
Br 0.757 0.777 0.515
Br 0.421 0.001 0.409
Br 0.571 0.882 0.672
Br 0.024 0.200 0.153
Br 0.854 0.310 0.329
Br 0.168 0.913 0.916
Br 0.288 0.449 0.161
Br 0.757 0.110 0.514
Br 0.421 0.835 0.909
Br 0.572 0.716 0.172
Br 0.024 0.534 0.153
Br 0.855 0.641 0.330
Br 0.166 0.745 0.417
Br 0.288 0.783 0.161
Br 0.757 0.944 0.015
Br 0.421 0.668 0.410
Br 0.572 0.050 0.172
Br 0.024 0.867 0.153
Br 0.854 0.972 0.329
La has 8 Br at 2.94–3.13 Å; Ce has 8 Br at 2.92–3.12 Å; Zn has 4 Br at 2.39–2.49 Å; Pb has 7 Br at 2.93–3.27 Å.
Volume 29.11 Å³/atom. Energy +1.0 meV/atom.

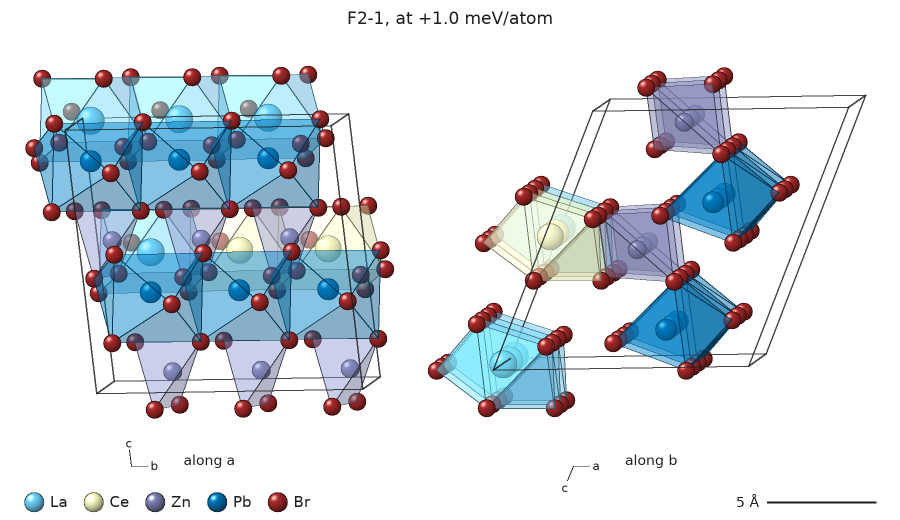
F2-1, at +1.0 meV/atom, seen along a (left) and along b (right), with its conventional cell outlined. Polyhedra are drawn round La, Ce, Zn and Pb.

The special quasirandom structure of F2, relaxed:
P1; a 12.297, b 12.785, c 12.812, α 90.4, β 110.0, γ 110.4
La 0.014 0.696 0.994
La 0.003 0.354 0.979
La 0.020 0.532 0.494
La 0.581 0.053 0.849
Ce 0.010 0.191 0.489
Ce 0.579 0.385 0.857
Zn 0.335 0.292 0.097
Zn 0.364 0.088 0.540
Zn 0.372 0.421 0.545
Zn 0.371 0.742 0.547
Zn 0.370 0.587 0.050
Zn 0.363 0.914 0.052
Pb 0.014 0.027 0.007
Pb 0.008 0.861 0.496
Pb 0.619 0.731 0.870
Pb 0.603 0.218 0.358
Pb 0.626 0.557 0.366
Pb 0.615 0.890 0.362
Br 0.169 0.094 0.414
Br 0.297 0.613 0.664
Br 0.744 0.276 0.005
Br 0.420 0.496 0.909
Br 0.561 0.376 0.164
Br 0.033 0.702 0.656
Br 0.848 0.795 0.828
Br 0.166 0.407 0.416
Br 0.314 0.960 0.667
Br 0.749 0.596 0.015
Br 0.431 0.340 0.413
Br 0.573 0.222 0.675
Br 0.034 0.040 0.654
Br 0.835 0.141 0.821
Br 0.167 0.251 0.915
Br 0.307 0.292 0.669
Br 0.763 0.442 0.519
Br 0.428 0.169 0.904
Br 0.577 0.542 0.681
Br 0.030 0.363 0.652
Br 0.845 0.473 0.829
Br 0.167 0.575 0.915
Br 0.288 0.119 0.170
Br 0.761 0.779 0.516
Br 0.426 0.005 0.412
Br 0.574 0.880 0.675
Br 0.018 0.206 0.152
Br 0.854 0.307 0.328
Br 0.166 0.908 0.919
Br 0.290 0.451 0.165
Br 0.757 0.110 0.514
Br 0.419 0.838 0.907
Br 0.573 0.715 0.165
Br 0.024 0.525 0.149
Br 0.856 0.629 0.323
Br 0.175 0.741 0.417
Br 0.291 0.777 0.164
Br 0.746 0.949 0.011
Br 0.433 0.660 0.417
Br 0.566 0.048 0.167
Br 0.016 0.859 0.157
Br 0.849 0.981 0.322
La has 8 Br at 2.92–3.29 Å; Ce has 8 Br at 2.89–3.36 Å; Zn has 4 Br at 2.36–2.53 Å; Pb has 7 or 8 Br at 2.88–3.54 Å.
Volume 29.26 Å³/atom. Energy +5.1 meV/atom.

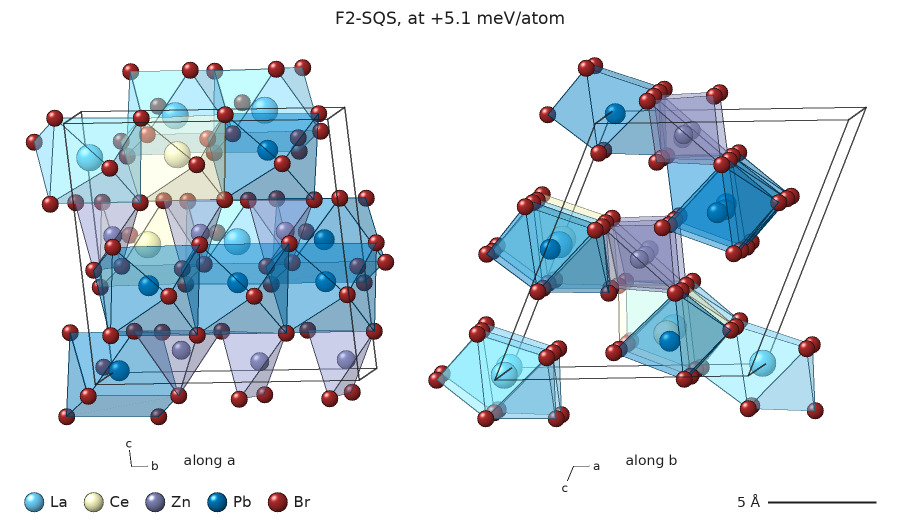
F2-SQS, at +5.1 meV/atom, seen along a (left) and along b (right), with its conventional cell outlined. Polyhedra are drawn round La, Ce, Zn and Pb.

## Framework F3

Framework F3 was taken from state S7. In its cell of 60 atoms, La, Ce and Pb share sites, which gives 13860 arrangements. With the shared sites taken as alike it has space group P1, and 1 symmetry operations map the cell on itself. 1175 distinct ones were relaxed. A lattice cluster expansion proposed most of them, by importance sampling, but every energy is the potential's own.

At 300 K, kT = 0.02585 eV. For F3, the 10 largest terms g exp(−ΔE/kT), with ΔE in eV for the cell of 60 atoms above its lowest ordering, and g the number of arrangements that an ordering stands for:
1 × exp(−0.0000/0.02585) = 1
1 × exp(−0.0010/0.02585) = 0.9613
1 × exp(−0.0011/0.02585) = 0.9569
1 × exp(−0.0022/0.02585) = 0.9177
1 × exp(−0.0037/0.02585) = 0.866
1 × exp(−0.0039/0.02585) = 0.86
1 × exp(−0.0046/0.02585) = 0.8363
1 × exp(−0.0070/0.02585) = 0.7622
1 × exp(−0.0076/0.02585) = 0.7464
1 × exp(−0.0086/0.02585) = 0.7176
The other 1165 orderings add 2.936.
Z = 11.56, so F = −kT ln Z = -0.0633 eV for the cell, or -1.05 meV/atom. The mean ΔE is 0.0079 eV, so S = ln Z + ⟨ΔE⟩/kT = 2.448 + 0.307 = 2.754 k for the cell, against ln 13860 = 9.537 k for a random arrangement.

At 900 K, kT = 0.07756 eV. For F3, the 10 largest terms g exp(−ΔE/kT), with ΔE in eV for the cell of 60 atoms above its lowest ordering, and g the number of arrangements that an ordering stands for:
1 × exp(−0.0000/0.07756) = 1
1 × exp(−0.0010/0.07756) = 0.9869
1 × exp(−0.0011/0.07756) = 0.9854
1 × exp(−0.0022/0.07756) = 0.9718
1 × exp(−0.0037/0.07756) = 0.9532
1 × exp(−0.0039/0.07756) = 0.951
1 × exp(−0.0046/0.07756) = 0.9422
1 × exp(−0.0070/0.07756) = 0.9135
1 × exp(−0.0076/0.07756) = 0.9071
1 × exp(−0.0086/0.07756) = 0.8953
The other 1165 orderings add 26.33.
Z = 35.84, so F = −kT ln Z = -0.2776 eV for the cell, or -4.63 meV/atom. The mean ΔE is 0.1975 eV, so S = ln Z + ⟨ΔE⟩/kT = 3.579 + 2.546 = 6.125 k for the cell, against ln 13860 = 9.537 k for a random arrangement.

For F3 against temperature: the mean energy and the free energy of the arrangements (meV/atom above the lowest state, without vibrations), their entropy and heat capacity (k per atom), the lowest ordering's share, and the Warren–Cowley parameters of nearest shared sites (La-Ce, La-Pb, Ce-Pb), which are negative where unlike neighbours are commoner than by chance. Where the atoms' sizes differ much, that shell can miss the longer bonds, and since the parameters are normalised by the overall composition they can then pass their usual bounds. An ordering's symmetry copies count as arrangements here. A random arrangement's entropy is 0.159 k per atom.
100 K: E +1.5, F +1.1, S 0.042, C 0.005, lowest 13%, α 0.31 -0.41 -0.34
200 K: E +1.5, F +0.7, S 0.044, C 0.002, lowest 10%, α 0.29 -0.40 -0.36
300 K: E +1.5, F +0.3, S 0.046, C 0.007, lowest 8.7%, α 0.28 -0.39 -0.37
450 K: E +1.8, F -0.3, S 0.053, C 0.031, lowest 7.4%, α 0.26 -0.38 -0.37; 5.4% rests on samples worth 19 independent ones
600 K: E +2.4, F -1.0, S 0.066, C 0.067, lowest 5.9%, α 0.24 -0.35 -0.35; 17% rests on samples worth 35 independent ones
750 K: E +3.4, F -2.0, S 0.084, C 0.093, lowest 4.2%, α 0.20 -0.32 -0.32; 33% rests on samples worth 65 independent ones
900 K: E +4.7, F -3.2, S 0.102, C 0.096, lowest 2.8%, α 0.16 -0.29 -0.29; 48% rests on samples worth 110 independent ones
1050 K: E +5.9, F -4.6, S 0.116, C 0.085, lowest 1.8%, α 0.12 -0.26 -0.26; 60% rests on samples worth 166 independent ones
1200 K: E +6.9, F -6.2, S 0.126, C 0.069, lowest 1.2%, α 0.09 -0.24 -0.23; 68% rests on samples worth 223 independent ones
1500 K: E +8.3, F -9.7, S 0.139, C 0.044, lowest 0.6%, α 0.04 -0.21 -0.20; 78% rests on samples worth 312 independent ones
1800 K: E +9.2, F -13.4, S 0.146, C 0.029, lowest 0.3%, α 0.01 -0.19 -0.17; 83% rests on samples worth 355 independent ones

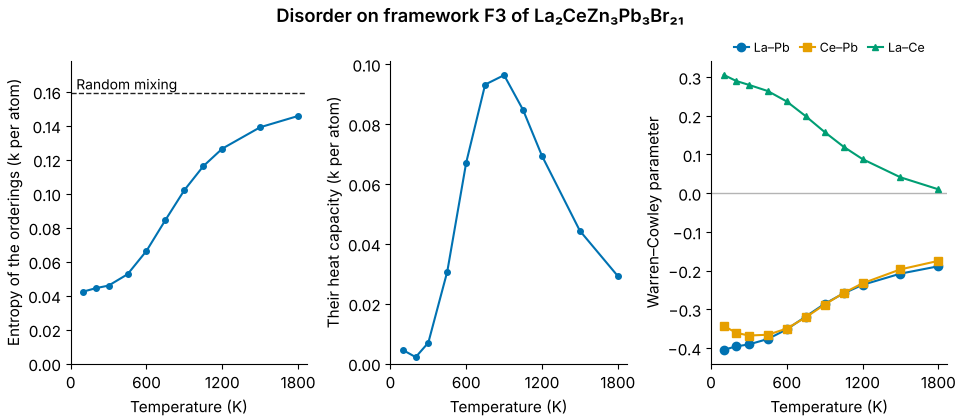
The orderings of framework F3 in equilibrium, without vibrations. Their entropy is 0.046 k per atom at 300 K and 0.102 at 900 K, against 0.159 for random mixing. A negative Warren–Cowley parameter means that unlike neighbours are commoner than by chance.

The lowest ordering of F3:
P1; a 10.437, b 12.133, c 15.640, α 68.1, β 78.0, γ 90.0
La 0.225 0.317 0.826
La 0.561 0.984 0.159
La 0.823 0.663 0.175
La 0.883 0.656 0.496
Ce 0.490 0.994 0.840
Ce 0.147 0.335 0.510
Zn 0.796 0.802 0.693
Zn 0.309 0.670 0.789
Zn 0.134 0.465 0.033
Zn 0.644 0.339 0.120
Zn 0.472 0.132 0.362
Zn 0.063 0.036 0.444
Pb 0.387 0.679 0.492
Pb 0.317 0.613 0.198
Pb 0.724 0.346 0.824
Pb 0.644 0.282 0.531
Pb 0.063 0.008 0.157
Pb 0.982 0.945 0.862
Br 0.766 0.079 0.790
Br 0.858 0.712 0.970
Br 0.610 0.777 0.818
Br 0.503 0.841 0.037
Br 0.004 0.877 0.705
Br 0.862 0.600 0.706
Br 0.943 0.242 0.897
Br 0.096 0.541 0.869
Br 0.490 0.263 0.739
Br 0.561 0.718 0.272
Br 0.693 0.459 0.956
Br 0.598 0.487 0.190
Br 0.362 0.791 0.624
Br 0.196 0.490 0.640
Br 0.104 0.748 0.123
Br 0.190 0.379 0.307
Br 0.943 0.442 0.152
Br 0.834 0.508 0.372
Br 0.339 0.545 0.040
Br 0.197 0.268 0.035
Br 0.279 0.906 0.234
Br 0.429 0.208 0.201
Br 0.826 0.933 0.069
Br 0.889 0.386 0.606
Br 0.033 0.127 0.287
Br 0.937 0.154 0.522
Br 0.436 0.499 0.817
Br 0.533 0.156 0.974
Br 0.428 0.408 0.458
Br 0.522 0.046 0.637
Br 0.274 0.106 0.480
Br 0.170 0.176 0.701
Br 0.672 0.214 0.372
Br 0.532 0.934 0.369
Br 0.603 0.568 0.565
Br 0.763 0.869 0.535
Br 0.150 0.600 0.406
Br 0.230 0.052 0.936
Br 0.107 0.830 0.485
Br 0.265 0.821 0.857
Br 0.770 0.167 0.151
Br 0.868 0.824 0.304
La has 8 Br at 2.94–3.38 Å; Ce has 8 Br at 2.91–3.45 Å; Zn has 4 Br at 2.36–2.60 Å; Pb has 5 or 6 Br at 2.83–3.38 Å (uncounted ones from 3.40).
Volume 29.84 Å³/atom. Energy +1.4 meV/atom.

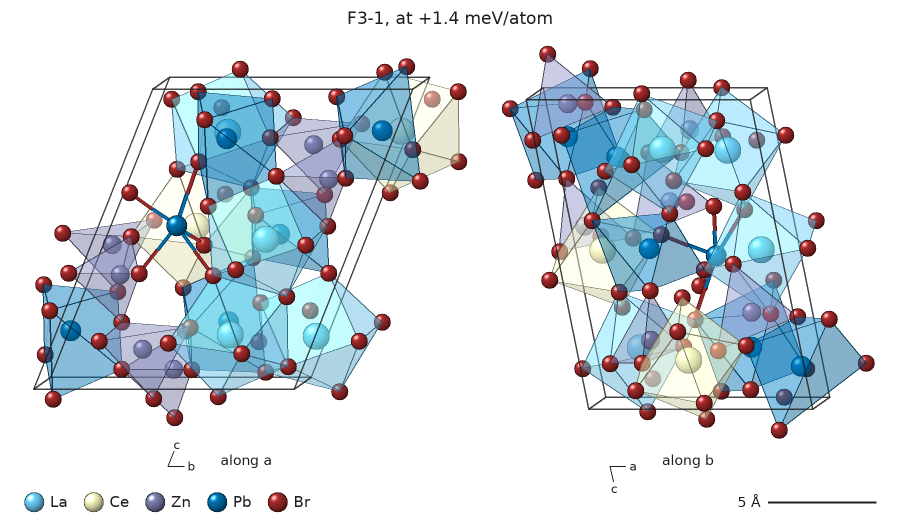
F3-1, at +1.4 meV/atom, seen along a (left) and along b (right), with its conventional cell outlined. Polyhedra are drawn round La, Ce, Zn and Pb where four to nine neighbours enclose it.

The special quasirandom structure of F3, relaxed:
P1; a 10.394, b 12.096, c 15.704, α 112.3, β 101.4, γ 90.9
La 0.885 0.849 0.505
La 0.371 0.838 0.520
La 0.334 0.162 0.804
La 0.661 0.166 0.466
Ce 0.223 0.857 0.170
Ce 0.705 0.840 0.179
Zn 0.797 0.501 0.306
Zn 0.304 0.542 0.212
Zn 0.134 0.500 0.964
Zn 0.624 0.544 0.879
Zn 0.464 0.508 0.637
Zn 0.060 0.519 0.556
Pb 0.583 0.856 0.847
Pb 0.827 0.190 0.849
Pb 0.493 0.189 0.165
Pb 0.148 0.178 0.497
Pb 0.060 0.851 0.845
Pb 0.994 0.181 0.139
Br 0.763 0.110 0.201
Br 0.869 0.325 0.042
Br 0.608 0.417 0.183
Br 0.521 0.133 0.958
Br 0.000 0.414 0.296
Br 0.849 0.698 0.289
Br 0.939 0.852 0.110
Br 0.099 0.592 0.131
Br 0.501 0.995 0.270
Br 0.536 0.009 0.706
Br 0.689 0.590 0.044
Br 0.583 0.324 0.814
Br 0.377 0.591 0.377
Br 0.192 0.850 0.353
Br 0.103 0.128 0.876
Br 0.209 0.307 0.700
Br 0.942 0.409 0.846
Br 0.844 0.118 0.617
Br 0.335 0.407 0.959
Br 0.192 0.698 0.965
Br 0.284 0.882 0.771
Br 0.416 0.589 0.794
Br 0.839 0.995 0.940
Br 0.866 0.001 0.379
Br 0.044 0.591 0.713
Br 0.917 0.326 0.479
Br 0.439 0.690 0.180
Br 0.525 0.857 0.021
Br 0.423 0.114 0.527
Br 0.539 0.315 0.371
Br 0.265 0.416 0.513
Br 0.179 0.112 0.293
Br 0.656 0.402 0.625
Br 0.522 0.694 0.620
Br 0.602 0.870 0.442
Br 0.769 0.598 0.465
Br 0.158 0.993 0.598
Br 0.221 0.006 0.058
Br 0.112 0.685 0.509
Br 0.257 0.327 0.146
Br 0.769 0.671 0.844
Br 0.859 0.863 0.688
La has 7 or 8 Br at 2.89–3.34 Å; Ce has 8 Br at 2.87–3.29 Å; Zn has 4 Br at 2.33–2.57 Å; Pb has 5 to 8 Br at 2.77–3.37 Å (uncounted ones from 3.46).
Volume 29.70 Å³/atom. Energy +15.9 meV/atom.

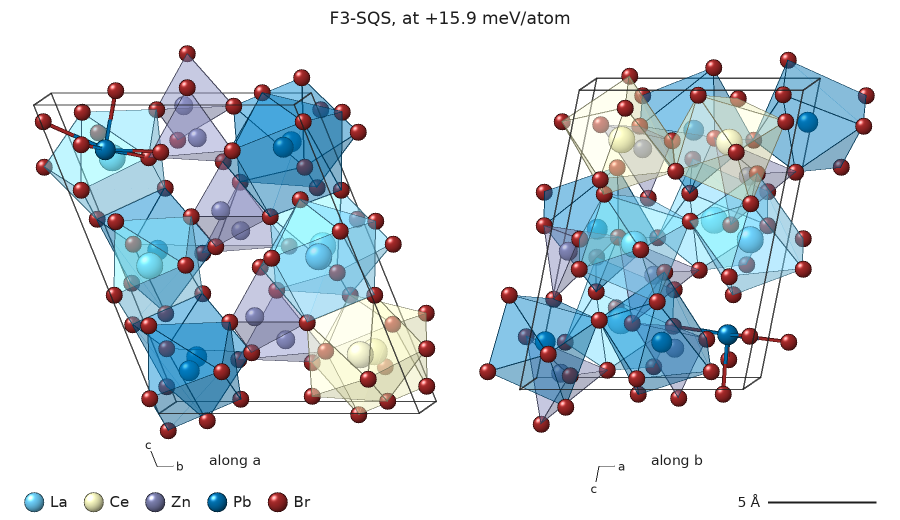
F3-SQS, at +15.9 meV/atom, seen along a (left) and along b (right), with its conventional cell outlined. Polyhedra are drawn round La, Ce, Zn and Pb where four to nine neighbours enclose it.

## Framework F4

Framework F4 was taken from state S3608. In its cell of 60 atoms, La and Ce share sites, which gives 15 arrangements. With the shared sites taken as alike it has space group P1, and 2 symmetry operations map the cell on itself. Symmetry leaves 9 distinct ones, and all were relaxed.

At 300 K, kT = 0.02585 eV. For F4, the 9 largest terms g exp(−ΔE/kT), with ΔE in eV for the cell of 60 atoms above its lowest ordering, and g the number of arrangements that an ordering stands for:
1 × exp(−0.0000/0.02585) = 1
2 × exp(−0.0536/0.02585) = 0.2511
2 × exp(−0.0545/0.02585) = 0.2425
2 × exp(−0.0643/0.02585) = 0.1662
2 × exp(−0.0653/0.02585) = 0.1597
1 × exp(−0.0944/0.02585) = 0.02597
2 × exp(−0.1137/0.02585) = 0.0246
2 × exp(−0.1150/0.02585) = 0.02343
1 × exp(−0.1138/0.02585) = 0.01224
Z = 1.906, so F = −kT ln Z = -0.0167 eV for the cell, or -0.28 meV/atom. The mean ΔE is 0.0300 eV, so S = ln Z + ⟨ΔE⟩/kT = 0.645 + 1.160 = 1.805 k for the cell, against ln 15 = 2.708 k for a random arrangement.

At 900 K, kT = 0.07756 eV. For F4, the 9 largest terms g exp(−ΔE/kT), with ΔE in eV for the cell of 60 atoms above its lowest ordering, and g the number of arrangements that an ordering stands for:
2 × exp(−0.0536/0.07756) = 1.002
1 × exp(−0.0000/0.07756) = 1
2 × exp(−0.0545/0.07756) = 0.99
2 × exp(−0.0643/0.07756) = 0.8727
2 × exp(−0.0653/0.07756) = 0.8613
2 × exp(−0.1137/0.07756) = 0.4617
2 × exp(−0.1150/0.07756) = 0.4542
1 × exp(−0.0944/0.07756) = 0.2961
1 × exp(−0.1138/0.07756) = 0.2305
Z = 6.168, so F = −kT ln Z = -0.1411 eV for the cell, or -2.35 meV/atom. The mean ΔE is 0.0614 eV, so S = ln Z + ⟨ΔE⟩/kT = 1.819 + 0.792 = 2.612 k for the cell, against ln 15 = 2.708 k for a random arrangement.

For F4 against temperature: the mean energy and the free energy of the arrangements (meV/atom above the lowest state, without vibrations), their entropy and heat capacity (k per atom), the lowest ordering's share, and the Warren–Cowley parameters of nearest shared sites (La-Ce), which are negative where unlike neighbours are commoner than by chance. Where the atoms' sizes differ much, that shell can miss the longer bonds, and since the parameters are normalised by the overall composition they can then pass their usual bounds. An ordering's symmetry copies count as arrangements here. A random arrangement's entropy is 0.045 k per atom.
100 K: E +55.4, F +55.4, S 0.001, C 0.007, lowest 99%, α 0.43
200 K: E +55.6, F +55.4, S 0.017, C 0.035, lowest 78%, α 0.26
300 K: E +55.9, F +55.1, S 0.030, C 0.028, lowest 52%, α 0.06
450 K: E +56.2, F +54.7, S 0.038, C 0.014, lowest 32%, α -0.08
600 K: E +56.3, F +54.2, S 0.041, C 0.008, lowest 23%, α -0.14
750 K: E +56.4, F +53.6, S 0.043, C 0.005, lowest 19%, α -0.16
900 K: E +56.4, F +53.1, S 0.044, C 0.003, lowest 16%, α -0.17
1050 K: E +56.5, F +52.5, S 0.044, C 0.002, lowest 14%, α -0.18
1200 K: E +56.5, F +51.9, S 0.044, C 0.002, lowest 13%, α -0.19
1500 K: E +56.6, F +50.8, S 0.045, C 0.001, lowest 12%, α -0.19
1800 K: E +56.6, F +49.6, S 0.045, C 0.001, lowest 11%, α -0.19

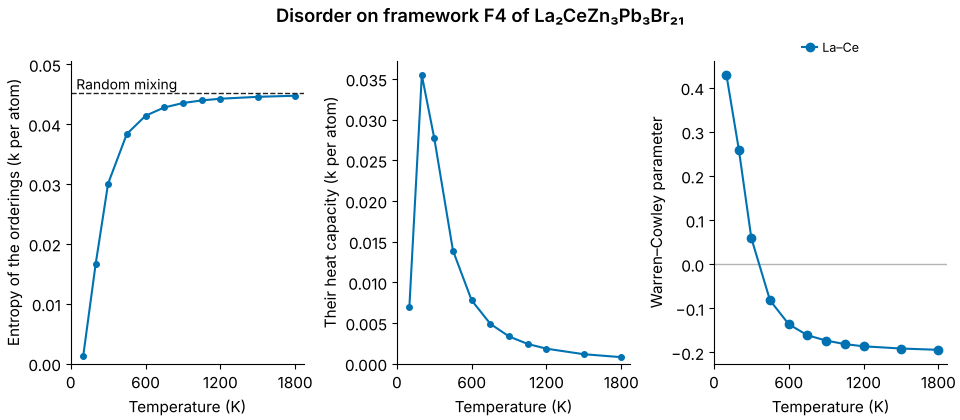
The orderings of framework F4 in equilibrium, without vibrations. Their entropy is 0.030 k per atom at 300 K and 0.044 at 900 K, against 0.045 for random mixing. A negative Warren–Cowley parameter means that unlike neighbours are commoner than by chance.

The lowest ordering of F4:
P1; a 6.933, b 7.458, c 21.473, α 82.0, β 86.0, γ 67.9
La 0.707 0.132 0.542
La 0.471 0.690 0.895
Ce 0.461 0.903 0.222
Zn 0.846 0.702 0.018
Zn 0.991 0.943 0.747
Zn 0.091 0.571 0.545
Pb 0.495 0.411 0.120
Pb 0.499 0.764 0.416
Pb 0.382 0.332 0.762
Br 0.765 0.743 0.608
Br 0.769 0.662 0.131
Br 0.732 0.599 0.310
Br 0.820 0.218 0.668
Br 0.729 0.127 0.215
Br 0.796 0.419 0.987
Br 0.703 0.402 0.815
Br 0.684 0.886 0.788
Br 0.872 0.431 0.489
Br 0.778 0.964 0.422
Br 0.584 0.973 0.960
Br 0.280 0.721 0.698
Br 0.144 0.035 0.832
Br 0.220 0.070 0.326
Br 0.365 0.413 0.456
Br 0.300 0.282 0.617
Br 0.179 0.871 0.534
Br 0.242 0.642 0.209
Br 0.179 0.738 0.013
Br 0.174 0.509 0.872
Br 0.242 0.179 0.117
La has 7 Br at 2.87–3.13 Å; Ce has 6 Br at 2.83–3.03 Å; Zn has 4 or 5 Br at 2.36–2.67 Å; Pb has 5 or 6 Br at 2.81–3.32 Å (uncounted ones from 3.38).
Volume 33.95 Å³/atom. Energy +55.4 meV/atom.

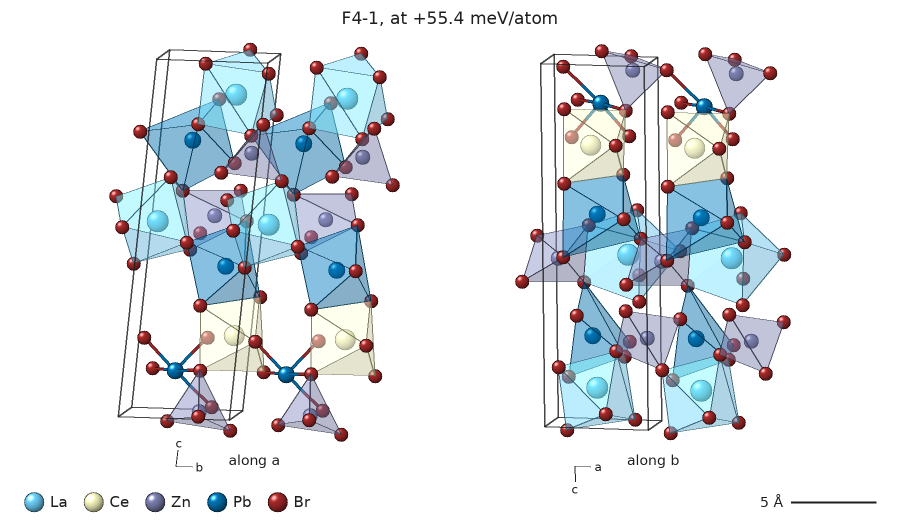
F4-1, at +55.4 meV/atom, seen along a (left) and along b (right), with its conventional cell outlined. Polyhedra are drawn round La, Ce, Zn and Pb where four to nine neighbours enclose it.

The special quasirandom structure of F4, relaxed:
P1; a 8.038, b 11.944, c 21.739, α 80.5, β 82.0, γ 85.5
La 0.483 0.191 0.458
La 0.057 0.528 0.105
La 0.337 0.792 0.777
La 0.557 0.028 0.105
Ce 0.983 0.689 0.458
Ce 0.831 0.293 0.778
Zn 0.938 0.783 0.982
Zn 0.350 0.341 0.253
Zn 0.012 0.103 0.455
Zn 0.437 0.283 0.982
Zn 0.849 0.840 0.254
Zn 0.513 0.603 0.455
Pb 0.017 0.513 0.881
Pb 0.338 0.840 0.582
Pb 0.856 0.237 0.238
Pb 0.518 0.013 0.881
Pb 0.843 0.339 0.584
Pb 0.355 0.737 0.239
Br 0.293 0.058 0.392
Br 0.012 0.781 0.869
Br 0.087 0.820 0.689
Br 0.533 0.353 0.332
Br 0.804 0.536 0.785
Br 0.804 0.602 0.013
Br 0.758 0.460 0.186
Br 0.495 0.179 0.212
Br 0.020 0.894 0.511
Br 0.303 0.082 0.577
Br 0.175 0.759 0.040
Br 0.069 0.349 0.302
Br 0.862 0.005 0.168
Br 0.591 0.809 0.671
Br 0.250 0.617 0.543
Br 0.799 0.100 0.383
Br 0.615 0.791 0.465
Br 0.302 0.544 0.791
Br 0.286 0.466 0.986
Br 0.105 0.278 0.127
Br 0.026 0.269 0.883
Br 0.797 0.558 0.392
Br 0.511 0.281 0.870
Br 0.589 0.321 0.690
Br 0.032 0.851 0.333
Br 0.308 0.036 0.785
Br 0.304 0.101 0.013
Br 0.257 0.960 0.186
Br 0.995 0.680 0.211
Br 0.525 0.396 0.511
Br 0.806 0.582 0.576
Br 0.674 0.259 0.040
Br 0.568 0.849 0.303
Br 0.362 0.506 0.167
Br 0.089 0.309 0.675
Br 0.752 0.117 0.544
Br 0.298 0.600 0.383
Br 0.113 0.293 0.465
Br 0.805 0.047 0.792
Br 0.786 0.966 0.987
Br 0.603 0.778 0.128
Br 0.530 0.769 0.884
La has 6 or 7 Br at 2.86–3.13 Å; Ce has 6 or 7 Br at 2.83–3.10 Å; Zn has 4 or 5 Br at 2.36–2.67 Å; Pb has 5 or 6 Br at 2.80–3.32 Å (uncounted ones from 3.38).
Volume 33.92 Å³/atom. Energy +56.5 meV/atom.

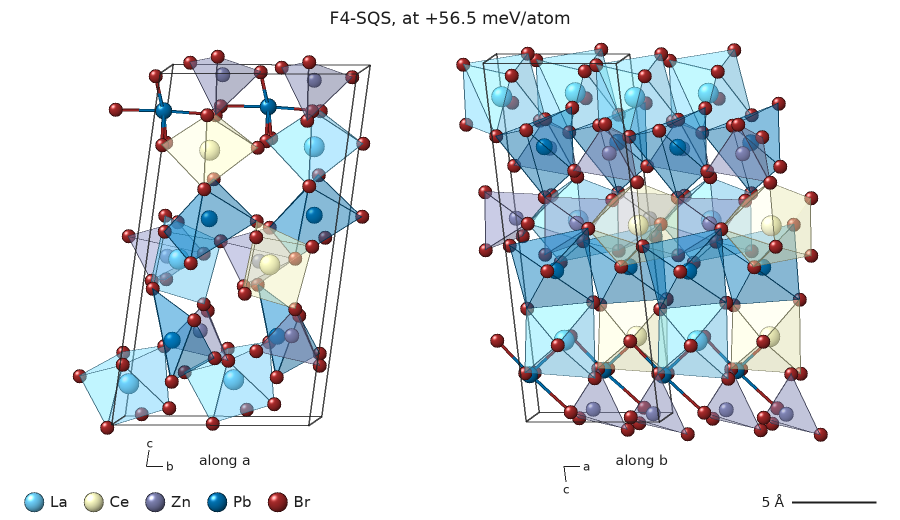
F4-SQS, at +56.5 meV/atom, seen along a (left) and along b (right), with its conventional cell outlined. Polyhedra are drawn round La, Ce, Zn and Pb where four to nine neighbours enclose it.

## Competing phases

219 phases of these elements were relaxed in the same potential. They are known or predicted structures, some with an element swapped. The lowest mixture of them with the composition La2CeZn3Pb3Br21, by shares of the atoms, with formation energies in eV per atom:
0.1333 of CeBr3 (P63/m), -2.2436
0.2667 of LaBr3 (P63/m), -2.3096
0.3000 of PbBr2 (Pnma), -0.9184
0.3000 of ZnBr2 (P42/nmc), -1.0993
The mixture's formation energy is -1.5204 and that of the lowest state of La2CeZn3Pb3Br21 is -1.4833 eV per atom, so the crystal lies 37.1 meV/atom above the mixture at 0 K, without zero-point energy. At 0 K in this potential, La2CeZn3Pb3Br21 is unstable against decomposition into CeBr3, LaBr3, PbBr2 and ZnBr2. A competing phase that the list lacks would raise that height.

Other phases, with the space group that each started in, its formation energy in eV per atom and its height in meV per atom above that mixture's plane, which isn't unique, as the mixture has fewer phases than elements:
Pb (Fm-3m) 0.000, 0
ZnBr2 (I41/acd) -1.098, +1
LaCeBr6 (P-6) -2.275, +1
ZnBr2 (I-42d) -1.098, +2
Pb (P63/mmc) 0.005, +5
PbBr2 (C2/c) -0.914, +5
PbBr2 (P63/m) -0.913, +5
ZnBr2 (Pna21) -1.094, +6
Pb (P63/mmc) 0.009, +9
CeBr3 (Cmcm) -2.232, +11
LaBr3 (Cmcm) -2.289, +20
PbBr2 (R-3m) -0.881, +38
La2PbBr8 (C2/m) -1.883, +48
LaBr3 (C2/m) -2.183, +127
Ce2Br5 (P21/m) -2.138, +229
La2Br5 (P21/m) -2.186, +257
CePbBr6 (R-3) -1.373, +265
LaBr4 (P-1) -1.769, +354
CeBr4 (I41/a) -1.688, +383
CeBr4 (I41/amd) -1.683, +387
CeBr4 (C2/m) -1.682, +388
LaPb7 (Fm-3m) -0.247, +391
PbBr3 (C2/m) -0.636, +397
Zn11Pb (I41/amd) 0.044, +542
Zn (P63/mmc) 0.000, +543
Zn (R-3m) 0.007, +550
Zn12Pb (I4/mmm) 0.058, +558
LaBr2 (I4/mmm) -2.053, +567
Zn (Fm-3m) 0.026, +569
CeBr2 (P63/mmc) -1.950, +582
LaBr2 (P63/m) -2.025, +596
LaBr2 (P63/mmc) -1.986, +634
PbBr4 (P-1) -0.467, +635
LaZn13 (Fm-3c) -0.214, +654
CeZn13 (Fm-3c) -0.195, +655
CeZn11 (I41/amd) -0.234, +667
CeZn12 (I4/mmm) -0.201, +672
LaZn11 (I41/amd) -0.249, +673
CeBr2 (P42/mnm) -1.856, +676
LaZn12 (I4/mmm) -0.211, +682
CeZn11 (Pm-3m) -0.212, +689
LaZn11 (Pm-3m) -0.219, +704
LaCePb6 (P4/mmm) -0.519, +724
Ce2Zn17 (R-3m) -0.269, +726
Ce2Zn17 (P63/mmc) -0.268, +727
La3CePb12 (P4/mmm) -0.527, +733
LaCeZn17 (R3m) -0.276, +733
La2Zn17 (R-3m) -0.283, +739
La2Zn17 (P63/mmc) -0.282, +740
LaPb3 (Pm-3m) -0.535, +741
Ce3Zn22 (I41/amd) -0.284, +774
La3Zn22 (I41/amd) -0.301, +790
CeZn7 (Immm) -0.222, +858
CeBr8 (C2/c) -0.893, +870
LaZn7 (Immm) -0.243, +870
La2Pb5 (Cmmm) -0.585, +874
La2CePb7 (Cmmm) -0.595, +910
La3Pb7 (Cmmm) -0.604, +928
Ce5Br8 (C2/m) -1.763, +947
CeZn5 (P6/mmm) -0.307, +952
LaCeZn10 (Pmmm) -0.316, +965
CeZn5 (P63/mmc) -0.285, +974
LaZn5 (P6/mmm) -0.326, +977
Ce2Br3 (C2/m) -1.778, +985
La5Br8 (C2/m) -1.820, +992
LaZn5 (P63/mmc) -0.301, +1002
Ce13Zn58 (P63/mmc) -0.311, +1018
La2PbBr2 (P-3m1) -1.565, +1028
La3Pb3Br2 (C2/m) -1.226, +1033
La2Br3 (C2/m) -1.824, +1045
LaPb2 (I41/amd) -0.643, +1059
LaPb2 (Cmmm) -0.643, +1059
LaPb2 (Cmcm) -0.608, +1094
CeZn4 (Cmcm) -0.308, +1094
CeZn4 (I4/mmm) -0.305, +1097
Ce2Zn5Pb (Cmcm) -0.428, +1121
LaZn4 (Cmcm) -0.334, +1122
Ce3Zn11 (Immm) -0.325, +1138
Ce6Zn23 (Fm-3m) -0.293, +1139
La2Zn5Pb (Cmcm) -0.451, +1164
La6Zn23 (Fm-3m) -0.305, +1181
La3Zn11 (Immm) -0.339, +1182
La5Br7 (C2/m) -1.747, +1184
CeZnPb (P63/mmc) -0.589, +1205
Ce2Zn7 (P-3m1) -0.281, +1217
LaCeZn2Pb2 (P63/mmc) -0.611, +1227
La3PbBr3 (I4132) -1.531, +1247
La3Pb5 (Cmcm) -0.663, +1252
LaZnPb (P63/mmc) -0.629, +1254
La3Pb5 (I4/mcm) -0.652, +1263
La4Pb7 (C2221) -0.592, +1264
La3Pb5 (Fdd2) -0.642, +1273
CeZn3 (Cmcm) -0.334, +1283
CeZn3 (Pnma) -0.334, +1283
CeZnPb (P-6m2) -0.501, +1293
LaZn3 (Cmcm) -0.348, +1336
CeZn3 (Fm-3m) -0.277, +1341
La2Pb3 (P-1) -0.692, +1350
Br2 (Cmce) 0.000, +1378
LaZn3 (P63/mmc) -0.294, +1389
Ce3Zn8 (Immm) -0.301, +1414
Br2 (Fddd) 0.056, +1433
La3ZnBr3 (Pm-3m) -1.420, +1436
Ce6Br7 (C2/m) -1.531, +1445
La3Zn8 (Immm) -0.323, +1464
La3Pb4 (Cmcm) -0.707, +1482
La8Zn4Br7 (C2/m) -1.253, +1518
Br2 (Immm) 0.234, +1612
CeZn2 (Imma) -0.349, +1626
CeZn2 (P6/mmm) -0.329, +1646
CeZn2 (Fd-3m) -0.319, +1656
LaCeZn4 (Imm2) -0.355, +1664
LaBr (P63/mmc) -1.551, +1690
La2Zn2Br (R-3m) -0.843, +1691
LaZn2 (Imma) -0.366, +1698
LaZn2 (P6/mmm) -0.345, +1718
CeBr (R-3m) -1.371, +1739
LaZn2 (Fd-3m) -0.323, +1741
LaZn2 (P63/mmc) -0.321, +1742
LaCePb2 (Amm2) -0.732, +1755
LaPb (Cmcm) -0.756, +1797
LaPb (Cmcm) -0.752, +1801
LaPb (Pnma) -0.743, +1809
Ce5Pb3Br (P63/mcm) -0.998, +1844
LaBr (R-3m) -1.394, +1848
La11Pb10 (I4/mmm) -0.759, +1915
La5Pb3Br (P63/mcm) -1.026, +1964
La2Ce3Pb4 (P21/c) -0.764, +1984
La2Zn3 (Cmcm) -0.312, +2056
La6Pb5 (Ibam) -0.729, +2056
La5Pb4 (Pnma) -0.772, +2064
La5Pb4 (P41212) -0.763, +2073
Ce5ZnPb3 (P63/mcm) -0.637, +2113
Br2 (Pm-3m) 0.758, +2135
La4Pb3 (I-43d) -0.773, +2145
La5ZnPb3 (P63/mcm) -0.655, +2242
La3Pb2 (P4/mbm) -0.693, +2370
CeZn (Pmma) -0.285, +2407
CeZn (Pm-3m) -0.285, +2407
CeZn (C2/m) -0.250, +2442
LaCeZn2 (Fm-3m) -0.290, +2468
La4CeZn5 (P4/mmm) -0.300, +2498
La5Pb3 (P63/mcm) -0.691, +2500
La5Pb3 (I4/mcm) -0.681, +2510
LaZn (Pm-3m) -0.305, +2519
LaZn (P4/mmm) -0.305, +2519
La2Pb (Imm2) -0.609, +2795
La6Zn5 (Immm) -0.221, +2810
La2Pb (P63/mmc) -0.579, +2824
La5Zn2Pb (I4/mcm) -0.362, +2965
La3Zn2 (I4/mmm) -0.243, +3037
La5Zn3 (P4/mmm) -0.226, +3168
Ce2Zn (I4/mcm) -0.155, +3254
Ce2Zn (C2/c) -0.133, +3275
La3Pb (Pm-3m) -0.446, +3383
La2Zn (I4/mmm) -0.197, +3388
La2Zn (C2/c) -0.139, +3445
La7Zn3 (C2/m) -0.146, +3591
Ce3Zn (Cmcm) -0.084, +3683
Ce3Zn (I4/mmm) -0.074, +3693
La3Zn (P4/mmm) -0.148, +3816
La4Zn (I4/mmm) -0.118, +4075
Ce5Zn (C2/m) -0.030, +4095
La5Zn (P4/mmm) -0.098, +4247
La5Zn (Cm) -0.080, +4265
La13Zn2 (P-1) -0.051, +4446
Ce (C2/m) 0.000, +4841
Ce (Fm-3m) 0.000, +4841
Ce (P63/mmc) 0.003, +4844
LaCe7 (Fm-3m) 0.009, +4884
LaCe5 (P4/mmm) 0.008, +4893
LaCe4 (R-3m) 0.009, +4903
La2Ce (I4/mmm) 0.014, +5032
La2Ce (R-3m) 0.019, +5036
La3Ce (I4/mmm) 0.015, +5054
La5Ce (Cmmm) 0.011, +5072
La3Ce (P63/mmc) 0.036, +5075
La8Ce (I4/mmm) 0.008, +5084
La (P63/mmc) 0.000, +5105
La (Fm-3m) 0.002, +5108
La (P63/mmc) 0.024, +5129

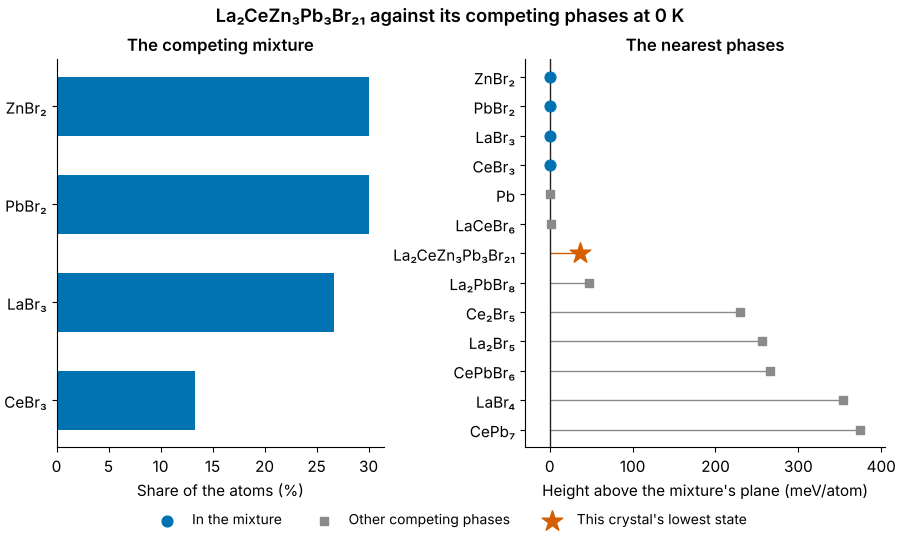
At 0 K the lowest state of La2CeZn3Pb3Br21 lies 37.1 meV/atom above the lowest mixture of the competing phases that were tried, which by shares of the atoms is 30% ZnBr2, 30% PbBr2, 27% LaBr3 and 13% CeBr3. On the right, the lowest form of each nearby phase is set against a plane through the mixture's energies. With fewer phases than elements that plane isn't unique, so the other phases' heights depend on its choice.

## The polymorphs against temperature

A polymorph is one ordered structure, or one framework with all its orderings, and states of nearly the same structure count as one. Its free energy is its static energy, with the free energy of its own orderings if it has any, plus harmonic vibrations, which for a framework are interpolated between those of up to three orderings. The symmetry copies of a framework's lowest ordering don't count as entropy in it, though some may remain where its symmetry wasn't found. Polymorphs don't mix: at each temperature the crystal takes the one of lowest free energy. The harmonic estimate flatters floppy frameworks, above all when hot, and knows nothing of melting. Orderings are worked out for only a few frameworks at most, so any other polymorph has no entropy of mixing, and its free energy is an upper bound.

The polymorphs in order of free energy at 300 K, with the space group (at a tolerance of its own, so it can differ from the other tables') and the volume in Å³/atom of the lowest state, and the energy in meV per atom above the products: static, and then the free energy at 100, 300, 600 and 900 K:
F1, P1, 29.84: +37.1; +35.7, +33.0, +28.5, +28.8 (orderings of one framework)
F3, P1, 29.84: +38.5; +36.8, +33.6, +28.7, +29.4 (orderings of one framework)
F2, P1, 29.11: +38.1; +37.5, +35.8, +31.5, +33.1 (orderings of one framework)
S335, P1, 30.45: +41.3; +39.9, +37.3, +33.3, +35.5
S445, P1, 29.93: +42.4; +40.7, +37.6, +32.9, +34.3
S375, P1, 29.82: +41.6; +40.3, +38.0, +34.5, +37.1
S432, P1, 29.75: +42.1; +40.7, +38.3, +34.5, +36.8
S442, P1, 29.85: +42.4; +40.9, +38.4, +34.5, +36.8
S448, P1, 30.02: +42.4; +41.0, +38.4, +34.5, +36.8 (its lowest state is S443)
S495, P1, 29.76: +42.9; +41.3, +38.5, +34.2, +36.0
S556, P1, 29.93: +43.5; +41.7, +38.5, +33.7, +35.0
S453, P1, 29.77: +42.5; +41.1, +38.6, +34.8, +37.2 (its lowest state is S452)
S446, P1, 29.84: +42.4; +41.1, +38.8, +35.2, +37.9
S627, P1, 29.83: +44.2; +42.6, +39.6, +35.1, +36.7
S823, P1, 30.02: +46.1; +44.2, +40.8, +35.6, +36.6
S893, P1, 30.15: +46.9; +44.9, +41.3, +35.8, +36.4
S885, P1, 30.15: +46.8; +44.9, +41.4, +36.0, +36.8
S515, P1, 29.34: +43.1; +42.4, +41.4, +39.9, +44.5
S1218, P1, 30.89: +50.0; +49.2, +47.8, +45.6, +49.6
S1532, P1, 32.86: +52.0; +50.6, +47.9, +43.7, +45.7

Would La2CeZn3Pb3Br21 split into other compounds? At each temperature in K, its lowest polymorph, that polymorph's free energy in meV per atom above the products', so that it splits where this is positive, and the reaction:
0 (static): S1, +37.1; La2CeZn3Pb3Br21 → CeBr3 + 2 LaBr3 + 3 PbBr2 + 3 ZnBr2
100: F1, +35.7; La2CeZn3Pb3Br21 → CeBr3 + 2 LaBr3 + 3 PbBr2 + 3 ZnBr2
200: F1, +34.4; La2CeZn3Pb3Br21 → CeBr3 + 2 LaBr3 + 3 PbBr2 + 3 ZnBr2
300: F1, +33.0; La2CeZn3Pb3Br21 → CeBr3 + 2 LaBr3 + 3 PbBr2 + 3 ZnBr2
450: F1, +30.9; La2CeZn3Pb3Br21 → CeBr3 + 2 LaBr3 + 3 PbBr2 + 3 ZnBr2
600: F1, +28.5; La2CeZn3Pb3Br21 → CeBr3 + 2 LaBr3 + 3 PbBr2 + 3 ZnBr2
750: F1, +25.7; La2CeZn3Pb3Br21 → CeBr3 + 2 LaBr3 + 3 PbBr2 + 3 ZnBr2
900: F1, +28.8; La2CeZn3Pb3Br21 → CeBr3 + 2 LaBr3 + 3 PbBr2 + 3 ZnBr2 (gas)

In this potential, at 100, 200, 300, 450, 600 and 750 K La2CeZn3Pb3Br21 is unstable, and would split into CeBr3, LaBr3, PbBr2 and ZnBr2; at 900 K it is unstable, and would split into CeBr3, LaBr3, PbBr2 and ZnBr2 gas. The products are the lowest mixture of the competing phases at each temperature, as ordered harmonic solids or ideal gases at 1 bar. There are no liquids, so a temperature at which a gas appears is rough. They form no solid solutions, which flatters a hot crystal. Nothing here says how fast it would split. Among the products at 0 K, ZnBr2 came from a known structure with an element swapped. PbBr2 and ZnBr2 had over 1% of imaginary modes in a small supercell, which were counted as real, so the products' free energy is rough.

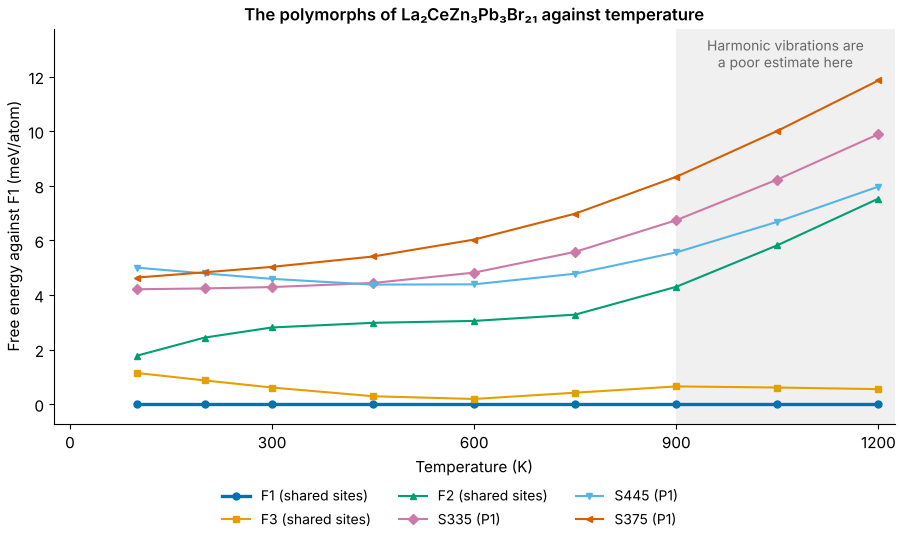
The free energies of the 6 polymorphs that come nearest to the lowest at some temperature up to 900 K, each with harmonic vibrations and any orderings of its own. The lowest is F1 from 100 to 900 K. The next is F3 at 300 K, 0.6 meV/atom higher, and F3 at 900 K, 0.7 meV/atom higher.

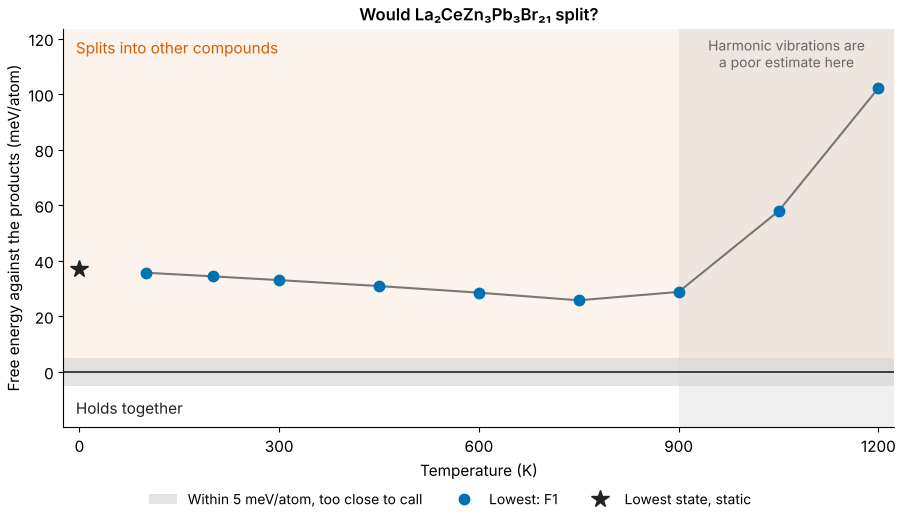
The free energy of the lowest polymorph against the lowest products at each temperature, in the learned potential with harmonic vibrations on both sides. It lies at +33.0 meV/atom at 300 K and +28.8 at 900 K. The products are CeBr3, LaBr3, PbBr2 and ZnBr2 at 300 K, and CeBr3, LaBr3, PbBr2 and ZnBr2 gas at 900 K. By 1200 K they are CeBr3, LaBr3, PbBr2 gas and ZnBr2 gas. They form no solid solutions, and nothing is allowed to melt.
